# Inelastic neutron scattering: Mn2NiHgO6, polymorph F1

The nominal charges in Mn2NiHgO6 are Mn +4, Ni +2, Hg +2 and O -2.

The phonons here are calculated in the learned interatomic potential that was used for the structure search.

A neutron that creates a phonon loses that phonon's energy, so the scattering at each momentum transfer Q maps the spectrum. For one mode of angular frequency ω and eigenvector e, the strength is |Σ b·exp(−Q·U·Q/2)·(Q·e)/√m|²·(n + 1)·ħ/(2ω). Σ runs over the primitive cell's N atoms, b is the natural element's coherent scattering length in pymatgen's table, U the atom's mean square displacement, m its mass and n the mode's occupation. The dynamical matrix is taken at Q with the atoms' positions in its phases, so e already holds the phase factor through which the atoms interfere. S(Q, E) is the sum of the strengths in an energy bin, averaged over the directions of Q, and divided by N and by the bin's width. Modes under 0.1 THz are left out.

Polymorph F1's values are those of ordering F1-1 (P-1, 20 atoms) alone. It stands for 100% of the weight at 300 K, which is its own and that of any other orderings that weren't calculated and are assigned to it. It is periodic, so disorder among the sites isn't included.

## Polymorph F1

The phonons are the learned potential's, from a supercell of 3480 atoms. In each of 40 shells of Q, 0.25 1/Å thick, 100 vectors were drawn at random. The table gives S(Q, E) in thousandths of fm² per meV and atom, averaged over ranges of Q in 1/Å. Empty rows are skipped. Below the optical modes the scattering comes from few of the vectors, and is the least sure. Warming fills the low modes, but its thermal factor also weakens every one-phonon line, so the warm spectrum can lie under the cold one at high energies.

| Energy (meV) | 20 K, Q 0 to 2 | 20 K, Q 2 to 4 | 20 K, Q 4 to 6 | 20 K, Q 6 to 8 | 20 K, Q 8 to 10 | 300 K, Q 2 to 10 |
| --- | --- | --- | --- | --- | --- | --- |
| 0.0 to 2.3 | 0.2 | 12.7 | 2.8 | 26.6 | 16.3 | 122.0 |
| 2.3 to 4.6 | 0.8 | 9.0 | 21.9 | 53.7 | 91.2 | 210.9 |
| 4.6 to 6.9 | 5.1 | 46.5 | 115.0 | 202.7 | 341.9 | 519.8 |
| 6.9 to 9.2 | 1.9 | 21.6 | 58.6 | 116.4 | 178.0 | 243.7 |
| 9.2 to 11.4 | 2.6 | 26.8 | 61.9 | 126.0 | 209.1 | 231.7 |
| 11.4 to 13.7 | 0.9 | 11.0 | 26.0 | 55.9 | 87.0 | 87.7 |
| 13.7 to 16.0 | 1.4 | 15.9 | 44.5 | 74.1 | 120.5 | 112.1 |
| 16.0 to 18.3 | 2.0 | 21.1 | 52.3 | 89.1 | 148.1 | 125.3 |
| 18.3 to 20.6 | 1.4 | 16.8 | 39.1 | 73.1 | 121.9 | 93.0 |
| 20.6 to 22.9 | 1.4 | 14.8 | 35.7 | 64.2 | 98.8 | 74.8 |
| 22.9 to 25.2 | 1.6 | 17.4 | 36.1 | 76.2 | 111.2 | 80.1 |
| 25.2 to 27.5 | 1.3 | 10.7 | 27.8 | 53.7 | 78.0 | 54.1 |
| 27.5 to 29.8 | 0.8 | 9.8 | 20.7 | 41.0 | 65.4 | 41.9 |
| 29.8 to 32.0 | 1.2 | 10.9 | 26.6 | 48.8 | 77.5 | 47.3 |
| 32.0 to 34.3 | 0.9 | 10.0 | 21.3 | 37.8 | 65.2 | 36.9 |
| 34.3 to 36.6 | 1.0 | 7.8 | 20.2 | 32.7 | 52.6 | 29.1 |
| 36.6 to 38.9 | 1.1 | 7.0 | 18.6 | 33.5 | 49.0 | 27.1 |
| 38.9 to 41.2 | 0.5 | 3.3 | 9.6 | 15.8 | 23.6 | 13.2 |
| 41.2 to 43.5 | 0.6 | 3.7 | 9.6 | 17.9 | 28.1 | 14.7 |
| 43.5 to 45.8 | 1.0 | 6.1 | 17.7 | 29.1 | 45.8 | 25.2 |
| 45.8 to 48.1 | 0.9 | 6.3 | 18.7 | 29.1 | 47.0 | 25.3 |
| 48.1 to 50.4 | 0.6 | 6.9 | 18.3 | 31.0 | 49.5 | 26.3 |
| 50.4 to 52.7 | 1.3 | 8.5 | 23.4 | 39.7 | 61.9 | 32.6 |
| 52.7 to 54.9 | 1.4 | 9.3 | 26.4 | 42.4 | 71.8 | 36.0 |
| 54.9 to 57.2 | 0.6 | 7.1 | 18.4 | 29.2 | 44.0 | 23.9 |
| 57.2 to 59.5 | 0.7 | 7.9 | 21.2 | 37.3 | 51.2 | 28.2 |
| 59.5 to 61.8 | 1.8 | 13.7 | 37.2 | 68.6 | 101.8 | 52.2 |
| 61.8 to 64.1 | 2.3 | 15.3 | 39.7 | 74.5 | 113.5 | 56.3 |
| 64.1 to 66.4 | 1.2 | 8.3 | 22.1 | 41.2 | 57.7 | 29.7 |
| 66.4 to 68.7 | 0.8 | 6.4 | 16.7 | 30.9 | 41.7 | 22.0 |
| 68.7 to 71.0 | 1.0 | 6.8 | 17.3 | 31.6 | 48.0 | 23.5 |
| 71.0 to 73.3 | 1.0 | 5.8 | 14.3 | 27.5 | 39.8 | 19.7 |
| 73.3 to 75.5 | 0.9 | 4.2 | 11.2 | 22.0 | 31.3 | 15.3 |
| 75.5 to 77.8 | 1.1 | 4.1 | 11.6 | 23.9 | 32.5 | 15.9 |
| 77.8 to 80.1 | 2.0 | 6.3 | 19.1 | 37.4 | 56.0 | 25.9 |
| 80.1 to 82.4 | 1.4 | 5.3 | 13.7 | 26.6 | 39.7 | 18.8 |
| 82.4 to 84.7 | 0.5 | 1.7 | 4.9 | 10.2 | 13.8 | 6.7 |
| 84.7 to 87.0 | 0.7 | 3.2 | 8.5 | 17.6 | 24.8 | 11.5 |
| 87.0 to 89.3 | 0.3 | 1.4 | 4.5 | 7.5 | 11.2 | 5.2 |

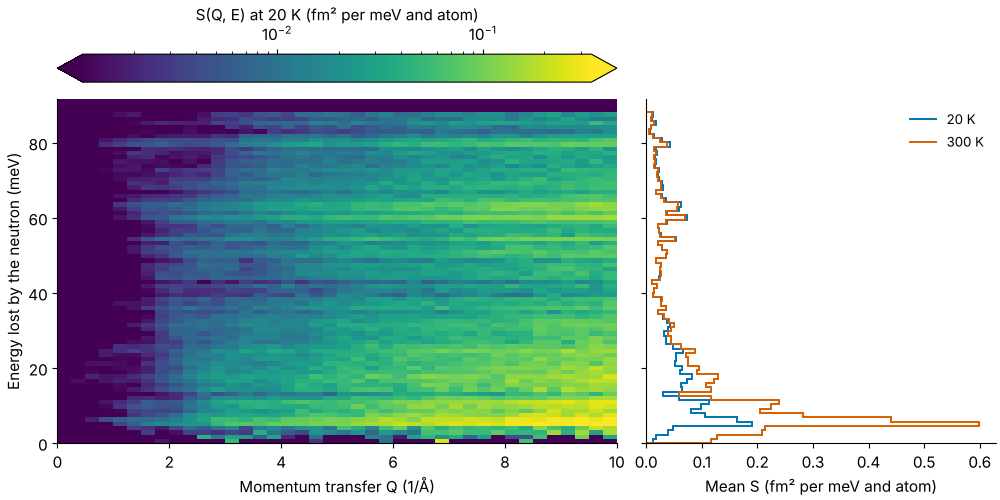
The coherent one-phonon scattering by a powder of F1 at 20 K (left, on a logarithmic scale), and its mean over Q from 2 to 10 1/Å at two temperatures (right). The speckle comes from sampling 100 vectors in each shell of Q.

These are the peaks of the mean spectrum at 20 K. A peak is a bin, 1.14 meV wide, that stands over three combined standard errors above the dip between it and any higher one. The search starts after the first bin that lies wholly above 0.1 THz, and at most the ten highest are listed.

| Energy (meV) | THz | S (fm² per meV and atom) | Standard error of S over ten batches of directions |
| --- | --- | --- | --- |
| 5.2 | 1.25 | 0.1905 | ±0.0066 |
| 10.9 | 2.63 | 0.1128 | ±0.0041 |
| 17.7 | 4.29 | 0.0819 | ±0.0027 |
| 24.6 | 5.95 | 0.0670 | ±0.0023 |
| 31.5 | 7.61 | 0.0436 | ±0.0011 |
| 50.9 | 12.32 | 0.0381 | ±0.0008 |
| 54.4 | 13.15 | 0.0539 | ±0.0012 |
| 60.1 | 14.53 | 0.0733 | ±0.0019 |
| 63.5 | 15.36 | 0.0622 | ±0.0009 |
| 79.5 | 19.23 | 0.0426 | ±0.0008 |

## Limits

As a test, six supercells were drawn from the harmonic phonons' own distribution of displacements, with zero-point motion. This is the rms force that the harmonic constants miss in them, as a share of the whole, at the first of 100, 300 and 600 K where it passes 40%. The test's supercell is smaller than the phonons', and has harmonic constants of its own. A large share need not shift an element's mean frequency much.

| T (K) | All atoms of F1 | O | Mn | Ni | Hg |
| --- | --- | --- | --- | --- | --- |
| 600 | 29% | 29% | 26% | 36% | 44% |

The bars cover the sampling alone. Incoherent scattering, absorption, scattering by several phonons and the modes' widths are left out, as is which Q and E an instrument can reach. For Hg in F1 44% of the rms force isn't harmonic at 600 K, so that element's motion is rough from there. No separate long-range electric term is added to the phonons, so the splitting of longitudinal from transverse optical modes is missing at Γ and rough near it. Neutrons are strongly absorbed by natural Hg, and that absorption is left out. The potential has no spins, and magnetic scattering is left out.
